# The electronic structure of MgGa2Ge20, state by state (part 2 of 2)

MgGa2Ge20 is treated as an alloy, with no charges. A search with a learned interatomic potential found its low states, of which a few were chosen to stand for the rest. The states were relaxed in DFT (VASP 6.6.1, r²SCAN+rVV10, PAW, a cutoff of 600 eV, no spin-orbit coupling and no U), keeping their symmetry. They were picked by the potential's energies, as the lowest states of the close polymorphs and of some unlike ones, with samples of the orderings, so some low states are left out. The relaxations used a coarser k-mesh than the final energies and bands. A structure is given by its space group, its conventional cell in Å and degrees, and one atom of each site, with its Wyckoff position and fractional coordinates. Wave vectors and meshes refer to the primitive cell that was calculated, which isn't always the one printed. An atom's neighbours are those within 1.2 times the distance of its nearest, with each distance scaled by the two atoms' covalent radii, and any within the sum of those radii.

F2-3, an ordering of polymorph F2, has 46 atoms in the cell that was calculated.
Its relaxation, from the learned potential's structure, with the volume in Å³/atom, the pressure in GPa, the largest force in eV/Å and the energy in meV/atom above the last step's:
22.284 -0.20 0.101 +0.16
21.841 +1.32 0.099 +1.64
22.308 -0.21 0.055 +0.63
22.284 -0.15 0.078 +0.18
21.841 +1.36 0.105 +1.64
22.120 +0.39 0.080 +0.10
21.758 +1.66 0.287 +4.23
22.120 +0.40 0.050 +0.12
22.565 -0.97 0.117 +1.06
22.210 +0.14 0.148 0.00
The relaxation didn't finish. Its last structure:
P1; a 4.033, b 4.033, c 72.573, α 88.4, β 88.4, γ 60.0
Mg 0.108 0.105 0.360
Mg 0.607 0.606 0.863
Ga 0.782 0.780 0.339
Ga 0.431 0.428 0.390
Ga 0.950 0.949 0.838
Ga 0.264 0.264 0.892
Ge 0.219 0.227 0.026
Ge 0.188 0.199 0.116
Ge 0.496 0.505 0.194
Ge 0.144 0.150 0.250
Ge 0.420 0.414 0.424
Ge 0.769 0.766 0.378
Ge 0.463 0.466 0.295
Ge 0.814 0.821 0.239
Ge 0.452 0.450 0.329
Ge 0.133 0.137 0.284
Ge 0.072 0.064 0.469
Ge 0.083 0.077 0.435
Ge 0.556 0.563 0.015
Ge 0.177 0.188 0.149
Ge 0.735 0.727 0.480
Ge 0.859 0.869 0.105
Ge 0.870 0.880 0.071
Ge 0.207 0.217 0.060
Ge 0.825 0.834 0.205
Ge 0.506 0.517 0.160
Ge 0.387 0.377 0.525
Ge 0.359 0.344 0.616
Ge 0.667 0.651 0.694
Ge 0.315 0.301 0.749
Ge 0.621 0.619 0.827
Ge 0.254 0.255 0.925
Ge 0.935 0.934 0.879
Ge 0.633 0.621 0.794
Ge 0.986 0.971 0.739
Ge 0.304 0.291 0.783
Ge 0.906 0.909 0.970
Ge 0.917 0.918 0.936
Ge 0.724 0.714 0.514
Ge 0.348 0.332 0.649
Ge 0.568 0.572 0.981
Ge 0.030 0.014 0.604
Ge 0.040 0.027 0.570
Ge 0.377 0.364 0.559
Ge 0.997 0.981 0.705
Ge 0.678 0.662 0.660
Mg has 7 or 9 neighbours at 2.56–3.22 Å (uncounted ones from 3.14); Ga has 4 or 7 neighbours at 2.44–3.14 Å (uncounted ones from 3.21); Ge has 4 to 7 neighbours at 2.43–2.81 Å.

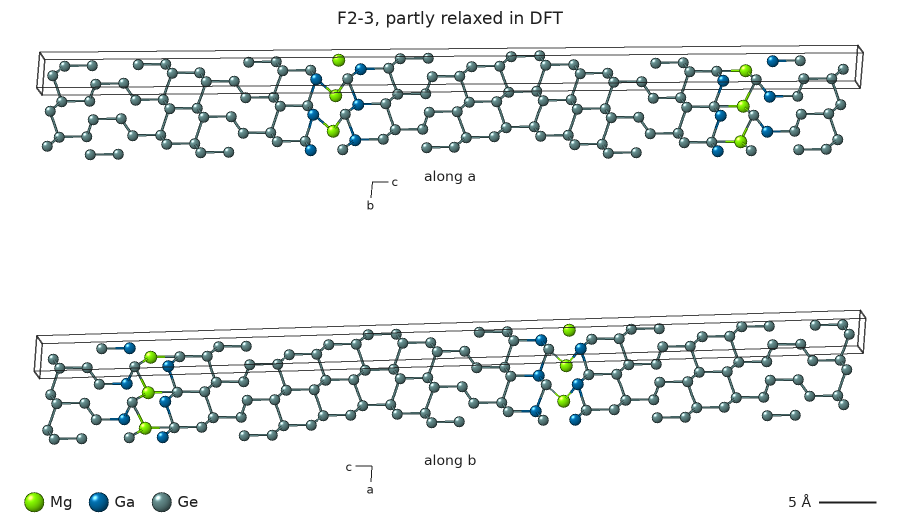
F2-3, partly relaxed in DFT, seen along a (above) and along b (below), with its conventional cell outlined.

Volume 22.21 Å³/atom. Energy +12.7 meV/atom above DFT's lowest, where the learned potential had +5.4 above its own lowest of these.
On the final k-mesh, 6×6×1, the largest force is 0.040 eV/Å.
It is a metal, with 0.061 states per eV and atom at the Fermi level, whose weight in the atoms' spheres is 40% Ge p, 34% Ge s, 7% Ge d, 6% Ga s and 6% Mg s.
The relaxation and the bands in r²SCAN+rVV10 took 21478 s on 30 CPU cores (AMD EPYC), not counting earlier runs of it.
The density of states per eV and atom, smeared by 0.1 eV, against the energy in eV from the Fermi level. An orbital's share counts only what lies in the atoms' spheres. Energies with no states are left out. Columns: total, Ge s, Ge p.
-8.0: 0.35 0.16 0.06
-7.8: 0.36 0.15 0.06
-7.6: 0.25 0.10 0.04
-7.4: 0.32 0.13 0.05
-7.2: 0.27 0.09 0.05
-7.0: 0.33 0.11 0.05
-6.8: 0.18 0.06 0.03
-6.6: 0.13 0.04 0.02
-6.4: 0.20 0.05 0.03
-6.2: 0.15 0.05 0.03
-6.0: 0.14 0.05 0.03
-5.8: 0.10 0.04 0.02
-5.6: 0.12 0.04 0.02
-5.4: 0.15 0.05 0.03
-5.2: 0.09 0.03 0.02
-5.0: 0.11 0.04 0.03
-4.8: 0.23 0.03 0.07
-4.6: 0.35 0.02 0.12
-4.4: 0.44 0.03 0.16
-4.2: 0.54 0.02 0.21
-4.0: 0.54 0.02 0.22
-3.8: 0.49 0.03 0.20
-3.6: 0.52 0.03 0.21
-3.4: 0.53 0.03 0.22
-3.2: 0.73 0.03 0.31
-3.0: 0.68 0.03 0.30
-2.8: 0.64 0.02 0.29
-2.6: 0.57 0.02 0.26
-2.4: 0.57 0.01 0.27
-2.2: 0.59 0.01 0.28
-2.0: 0.54 0.01 0.26
-1.8: 0.49 0.01 0.24
-1.6: 0.41 0.00 0.20
-1.4: 0.29 0.00 0.15
-1.2: 0.25 0.00 0.12
-1.0: 0.19 0.00 0.10
-0.8: 0.16 0.00 0.08
-0.6: 0.13 0.00 0.07
-0.4: 0.09 0.00 0.04
-0.2: 0.04 0.00 0.02
0.0: 0.05 0.01 0.01
0.2: 0.10 0.02 0.01
0.4: 0.09 0.02 0.01
0.6: 0.16 0.04 0.03
0.8: 0.27 0.05 0.04
1.0: 0.33 0.06 0.06
1.2: 0.39 0.07 0.07
1.4: 0.49 0.08 0.10
1.6: 0.58 0.11 0.12
1.8: 0.59 0.11 0.13
2.0: 0.47 0.08 0.11
2.2: 0.44 0.07 0.11
2.4: 0.44 0.06 0.11
2.6: 0.55 0.06 0.14
2.8: 0.69 0.09 0.19
3.0: 0.65 0.08 0.18
3.2: 0.65 0.07 0.19

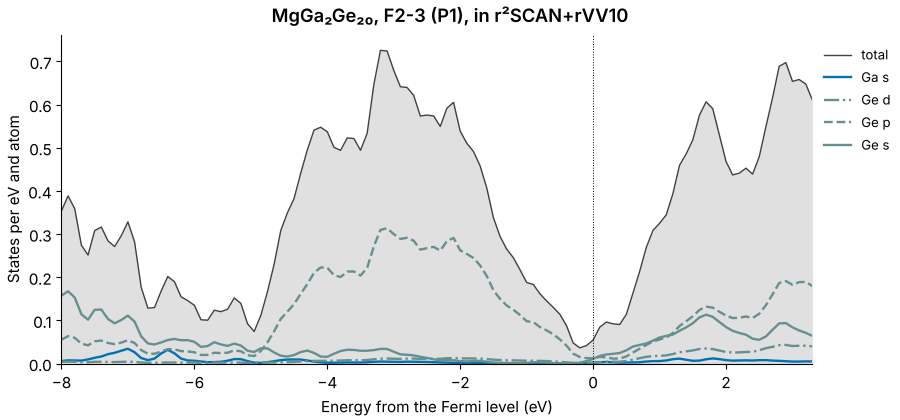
Density of states of F2-3, smeared by 0.1 eV. It is a metal. No bands along a path were calculated for this cell of 46 atoms.

F2-45, an ordering of polymorph F2, has 46 atoms in the cell that was calculated.
The relaxation didn't finish. Its last structure:
P1; a 3.987, b 3.987, c 74.339, α 91.4, β 90.0, γ 120.0
Mg 0.574 0.463 0.359
Mg 0.083 0.485 0.861
Ga 0.236 0.779 0.327
Ga 0.247 0.817 0.392
Ga 0.593 0.521 0.470
Ga 0.437 0.179 0.896
Ge 0.476 0.261 0.028
Ge 0.506 0.323 0.116
Ge 0.202 0.710 0.193
Ge 0.555 0.413 0.249
Ge 0.907 0.121 0.339
Ge 0.243 0.826 0.426
Ge 0.909 0.142 0.380
Ge 0.238 0.776 0.293
Ge 0.885 0.073 0.238
Ge 0.567 0.435 0.282
Ge 0.580 0.499 0.437
Ge 0.139 0.587 0.017
Ge 0.518 0.346 0.149
Ge 0.930 0.195 0.481
Ge 0.836 0.982 0.105
Ge 0.824 0.958 0.072
Ge 0.487 0.284 0.061
Ge 0.872 0.051 0.205
Ge 0.189 0.687 0.161
Ge 0.279 0.892 0.525
Ge 0.314 0.953 0.615
Ge 0.010 0.339 0.691
Ge 0.362 0.043 0.746
Ge 0.048 0.422 0.823
Ge 0.439 0.195 0.929
Ge 0.766 0.838 0.884
Ge 0.042 0.405 0.790
Ge 0.692 0.702 0.735
Ge 0.719 0.764 0.835
Ge 0.372 0.064 0.779
Ge 0.790 0.891 0.973
Ge 0.776 0.868 0.940
Ge 0.942 0.218 0.514
Ge 0.327 0.976 0.647
Ge 0.127 0.565 0.984
Ge 0.643 0.612 0.603
Ge 0.630 0.589 0.570
Ge 0.292 0.915 0.558
Ge 0.681 0.680 0.703
Ge 0.998 0.317 0.659
Mg has 6 or 7 neighbours at 2.75–3.09 Å; Ga has 4 neighbours at 2.45–2.48 Å; Ge has 4 to 6 neighbours at 2.43–3.09 Å (uncounted ones from 3.06).
Volume 22.24 Å³/atom. Energy +38.4 meV/atom above DFT's lowest, where the learned potential had +19.7 above its own lowest of these.
On the final k-mesh, 6×6×1, the largest force is 0.637 eV/Å.
It is a metal, with 0.155 states per eV and atom at the Fermi level, whose weight in the atoms' spheres is 72% Ge p, 11% Ge s, 8% Ga p and 5% Ge d.
The relaxation and the bands in r²SCAN+rVV10 took 25836 s on 30 CPU cores (AMD EPYC), not counting earlier runs of it.

F2-9, an ordering of polymorph F2, has 46 atoms in the cell that was calculated.
Its relaxation, from the learned potential's structure, with the volume in Å³/atom, the pressure in GPa, the largest force in eV/Å and the energy in meV/atom above the last step's:
22.278 -0.16 0.100 -1.60
21.835 +1.28 0.105 -0.15
22.289 -0.19 0.099 -1.63
22.268 -0.13 0.342 -0.47
22.289 -0.21 0.098 -1.63
21.846 +1.34 0.136 -0.24
22.319 -0.23 0.087 -1.69
22.202 +0.06 0.178 -1.78
22.202 +0.10 0.054 -1.81
22.649 -1.27 0.060 0.00
The relaxation didn't finish. Its last structure:
P1; a 4.030, b 4.030, c 72.636, α 88.4, β 88.4, γ 60.0
Mg 0.109 0.109 0.360
Mg 0.605 0.608 0.862
Ga 0.452 0.454 0.329
Ga 0.432 0.430 0.391
Ga 0.932 0.936 0.879
Ga 0.944 0.949 0.839
Ge 0.218 0.225 0.026
Ge 0.187 0.197 0.116
Ge 0.492 0.508 0.195
Ge 0.139 0.157 0.250
Ge 0.781 0.783 0.341
Ge 0.422 0.411 0.424
Ge 0.769 0.768 0.379
Ge 0.458 0.476 0.295
Ge 0.809 0.828 0.239
Ge 0.128 0.147 0.284
Ge 0.073 0.060 0.469
Ge 0.085 0.073 0.435
Ge 0.555 0.562 0.015
Ge 0.176 0.187 0.150
Ge 0.736 0.723 0.480
Ge 0.858 0.867 0.105
Ge 0.870 0.877 0.071
Ge 0.207 0.214 0.060
Ge 0.821 0.838 0.206
Ge 0.505 0.517 0.161
Ge 0.388 0.373 0.524
Ge 0.358 0.343 0.615
Ge 0.664 0.654 0.693
Ge 0.311 0.305 0.749
Ge 0.615 0.619 0.827
Ge 0.252 0.255 0.925
Ge 0.632 0.623 0.794
Ge 0.982 0.975 0.738
Ge 0.303 0.293 0.783
Ge 0.262 0.266 0.890
Ge 0.902 0.909 0.970
Ge 0.915 0.918 0.936
Ge 0.725 0.710 0.513
Ge 0.346 0.334 0.648
Ge 0.565 0.572 0.981
Ge 0.028 0.013 0.603
Ge 0.040 0.024 0.569
Ge 0.377 0.361 0.558
Ge 0.994 0.984 0.704
Ge 0.676 0.664 0.659
Mg has 7 or 12 neighbours at 2.55–3.23 Å (uncounted ones from 3.10); Ga has 4 to 7 neighbours at 2.44–2.95 Å (uncounted ones from 2.95); Ge has 4 to 7 neighbours at 2.43–3.11 Å.

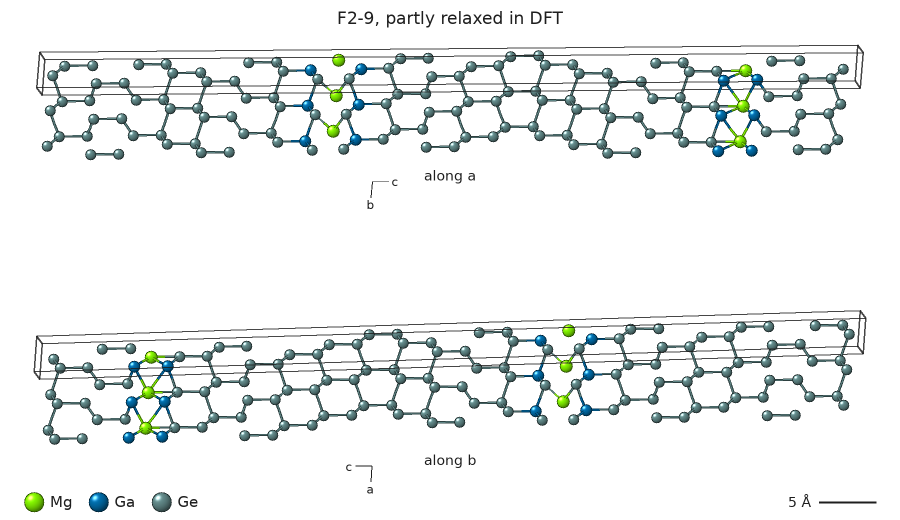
F2-9, partly relaxed in DFT, seen along a (above) and along b (below), with its conventional cell outlined.

Volume 22.20 Å³/atom. Energy +16.0 meV/atom above DFT's lowest, where the learned potential had +9.4 above its own lowest of these.
On the final k-mesh, 6×6×1, the largest force is 0.035 eV/Å.
It is a metal, with 0.060 states per eV and atom at the Fermi level, whose weight in the atoms' spheres is 37% Ge p, 36% Ge s, 7% Ge d, 7% Ga s and 6% Mg s.
The relaxation and the bands in r²SCAN+rVV10 took 7469 s on 60 CPU cores (AMD EPYC), not counting earlier runs of it.
The density of states per eV and atom, smeared by 0.1 eV, against the energy in eV from the Fermi level. An orbital's share counts only what lies in the atoms' spheres. Energies with no states are left out. Columns: total, Ge s, Ge p.
-8.0: 0.35 0.15 0.05
-7.8: 0.36 0.15 0.06
-7.6: 0.29 0.11 0.05
-7.4: 0.30 0.12 0.05
-7.2: 0.29 0.11 0.05
-7.0: 0.25 0.10 0.04
-6.8: 0.19 0.06 0.03
-6.6: 0.13 0.04 0.02
-6.4: 0.15 0.04 0.03
-6.2: 0.22 0.06 0.04
-6.0: 0.14 0.05 0.03
-5.8: 0.10 0.04 0.02
-5.6: 0.12 0.04 0.02
-5.4: 0.13 0.04 0.03
-5.2: 0.11 0.03 0.02
-5.0: 0.11 0.03 0.03
-4.8: 0.22 0.02 0.07
-4.6: 0.37 0.01 0.13
-4.4: 0.44 0.03 0.16
-4.2: 0.52 0.02 0.20
-4.0: 0.54 0.01 0.22
-3.8: 0.50 0.03 0.20
-3.6: 0.53 0.03 0.22
-3.4: 0.55 0.03 0.23
-3.2: 0.68 0.03 0.29
-3.0: 0.72 0.03 0.32
-2.8: 0.61 0.02 0.28
-2.6: 0.60 0.02 0.28
-2.4: 0.50 0.01 0.24
-2.2: 0.61 0.01 0.29
-2.0: 0.52 0.01 0.25
-1.8: 0.51 0.01 0.24
-1.6: 0.42 0.00 0.21
-1.4: 0.30 0.00 0.15
-1.2: 0.24 0.00 0.12
-1.0: 0.20 0.00 0.10
-0.8: 0.17 0.00 0.09
-0.6: 0.11 0.00 0.06
-0.4: 0.09 0.00 0.04
-0.2: 0.05 0.00 0.02
0.0: 0.06 0.01 0.01
0.2: 0.10 0.02 0.02
0.4: 0.10 0.03 0.01
0.6: 0.16 0.04 0.03
0.8: 0.24 0.04 0.04
1.0: 0.35 0.06 0.06
1.2: 0.43 0.07 0.08
1.4: 0.44 0.08 0.09
1.6: 0.59 0.11 0.13
1.8: 0.61 0.11 0.14
2.0: 0.46 0.08 0.11
2.2: 0.41 0.06 0.10
2.4: 0.46 0.06 0.11
2.6: 0.55 0.07 0.14
2.8: 0.65 0.09 0.17
3.0: 0.66 0.09 0.19
3.2: 0.68 0.08 0.20

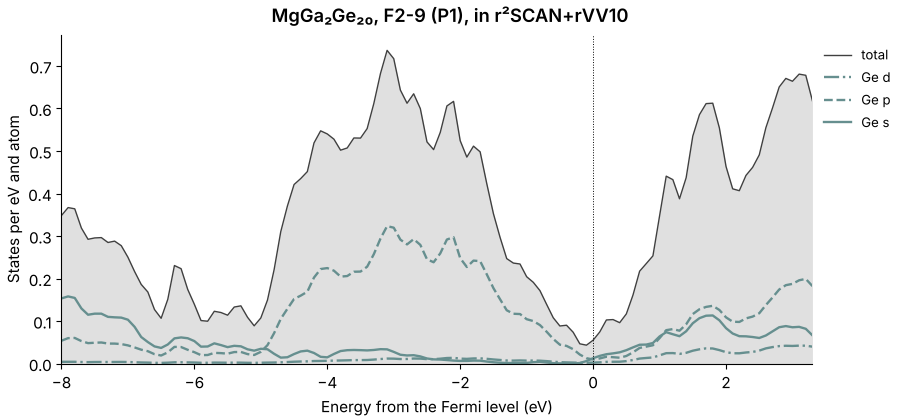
Density of states of F2-9, smeared by 0.1 eV. It is a metal. No bands along a path were calculated for this cell of 46 atoms.

F3-1, one ordering of polymorph F3, has 46 atoms in the cell that was calculated.
Its relaxation, from the learned potential's structure, with the volume in Å³/atom, the pressure in GPa, the largest force in eV/Å and the energy in meV/atom above the last step's:
22.353 -0.18 0.137 +0.16
22.353 -0.18 0.149 +0.16
22.353 -0.16 0.145 +0.16
22.353 -0.17 0.133 +0.16
21.909 +1.34 0.143 +1.65
22.289 +0.05 0.046 -0.03
22.289 +0.05 0.036 0.00
22.737 -1.25 0.046 +1.86
22.189 +0.37 0.048 +0.21
22.281 +0.09 0.069 0.00
The relaxation didn't finish. Its last structure:
P-6m2; a 4.024, b 4.024, c 73.091, α 90.0, β 90.0, γ 120.0
Mg 1f 0.667 0.333 0.500
Mg 1c 0.333 0.667 0.000
Ga 2i 0.667 0.333 0.465
Ga 2g 0.000 0.000 0.969
Ge 2g 0.000 0.000 0.165
Ge 2g 0.000 0.000 0.254
Ge 2i 0.667 0.333 0.332
Ge 2g 0.000 0.000 0.388
Ge 2h 0.333 0.667 0.479
Ge 2i 0.667 0.333 0.568
Ge 2h 0.333 0.667 0.377
Ge 2g 0.000 0.000 0.421
Ge 2i 0.667 0.333 0.154
Ge 2g 0.000 0.000 0.288
Ge 2h 0.333 0.667 0.243
Ge 2h 0.333 0.667 0.209
Ge 2g 0.000 0.000 0.198
Ge 2h 0.333 0.667 0.343
Ge 2i 0.667 0.333 0.299
Ge 2h 0.333 0.667 0.891
Ge 2i 0.667 0.333 0.981
Ge 2g 0.000 0.000 0.064
Ge 2i 0.667 0.333 0.880
Ge 2h 0.333 0.667 0.925
Mg has 8 or 12 neighbours at 2.54–3.23 Å; Ga has 4 or 5 neighbours at 2.42–2.54 Å; Ge has 4 to 7 neighbours at 2.42–2.80 Å.

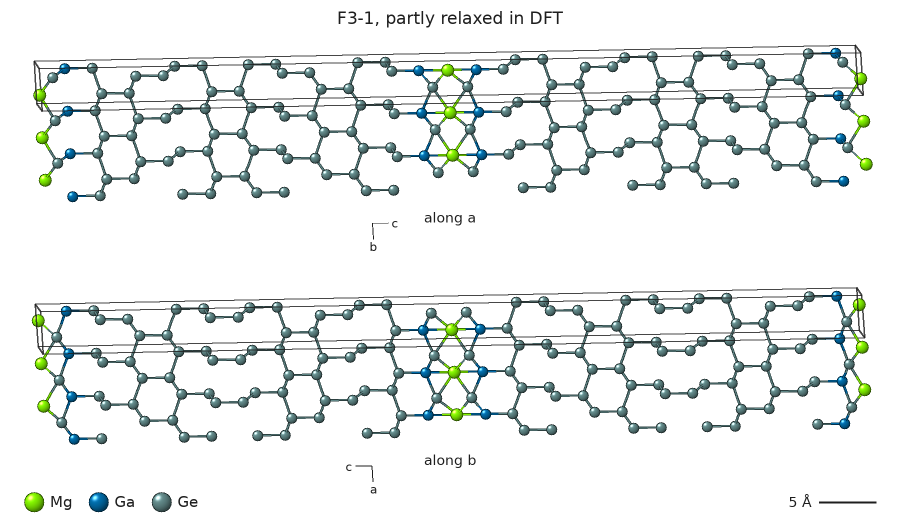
F3-1, partly relaxed in DFT, seen along a (above) and along b (below), with its conventional cell outlined.

Volume 22.28 Å³/atom. Energy +17.7 meV/atom above DFT's lowest, where the learned potential had +10.5 above its own lowest of these.
On the final k-mesh, 6×6×1, the largest force is 0.027 eV/Å.
It is a metal, with 0.067 states per eV and atom at the Fermi level, whose weight in the atoms' spheres is 44% Ge p, 32% Ge s, 7% Ge d, 6% Ga s and 5% Ga p.
The relaxation and the bands in r²SCAN+rVV10 took 7322 s on 60 CPU cores (AMD EPYC), not counting earlier runs of it.
The density of states per eV and atom, smeared by 0.1 eV, against the energy in eV from the Fermi level. An orbital's share counts only what lies in the atoms' spheres. Energies with no states are left out. Columns: total, Ge s, Ge p.
-8.0: 0.32 0.14 0.05
-7.8: 0.39 0.17 0.07
-7.6: 0.24 0.10 0.04
-7.4: 0.33 0.13 0.06
-7.2: 0.25 0.09 0.04
-7.0: 0.29 0.11 0.05
-6.8: 0.21 0.06 0.04
-6.6: 0.13 0.04 0.02
-6.4: 0.18 0.05 0.03
-6.2: 0.18 0.06 0.03
-6.0: 0.14 0.05 0.03
-5.8: 0.11 0.04 0.02
-5.6: 0.12 0.05 0.03
-5.4: 0.12 0.04 0.02
-5.2: 0.12 0.03 0.02
-5.0: 0.10 0.03 0.03
-4.8: 0.20 0.03 0.06
-4.6: 0.34 0.02 0.12
-4.4: 0.41 0.02 0.15
-4.2: 0.49 0.03 0.19
-4.0: 0.56 0.01 0.24
-3.8: 0.49 0.03 0.20
-3.6: 0.55 0.03 0.22
-3.4: 0.53 0.03 0.21
-3.2: 0.63 0.03 0.27
-3.0: 0.70 0.03 0.31
-2.8: 0.70 0.02 0.32
-2.6: 0.63 0.02 0.29
-2.4: 0.50 0.01 0.23
-2.2: 0.66 0.01 0.32
-2.0: 0.46 0.01 0.22
-1.8: 0.56 0.01 0.28
-1.6: 0.42 0.00 0.21
-1.4: 0.28 0.00 0.14
-1.2: 0.25 0.00 0.12
-1.0: 0.22 0.00 0.11
-0.8: 0.17 0.00 0.09
-0.6: 0.12 0.00 0.07
-0.4: 0.07 0.00 0.04
-0.2: 0.06 0.00 0.03
0.0: 0.06 0.01 0.01
0.2: 0.11 0.02 0.02
0.4: 0.12 0.02 0.03
0.6: 0.19 0.04 0.04
0.8: 0.24 0.04 0.05
1.0: 0.39 0.06 0.06
1.2: 0.32 0.06 0.06
1.4: 0.39 0.07 0.08
1.6: 0.53 0.10 0.12
1.8: 0.65 0.12 0.14
2.0: 0.51 0.09 0.12
2.2: 0.42 0.07 0.10
2.4: 0.47 0.07 0.11
2.6: 0.40 0.05 0.10
2.8: 0.65 0.09 0.17
3.0: 0.71 0.10 0.20
3.2: 0.66 0.08 0.19
3.4: 0.58 0.05 0.17

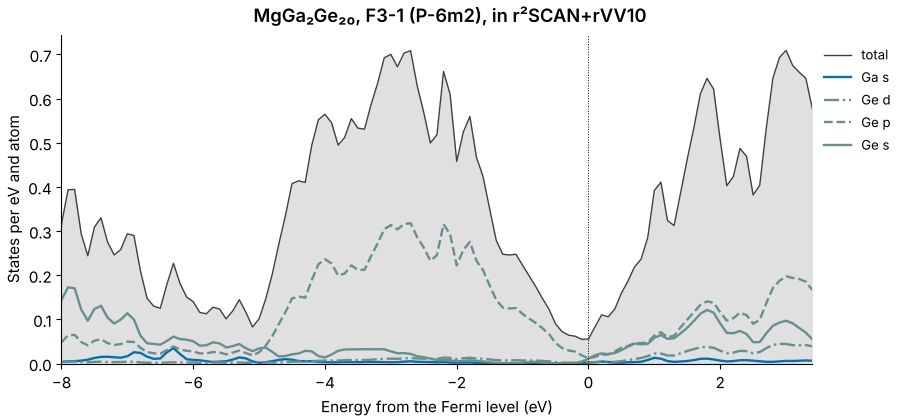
Density of states of F3-1, smeared by 0.1 eV. It is a metal. No bands along a path were calculated for this cell of 46 atoms.

F3-37, an ordering of polymorph F3, has 46 atoms in the cell that was calculated.
Its relaxation, from the learned potential's structure, with the volume in Å³/atom, the pressure in GPa, the largest force in eV/Å and the energy in meV/atom above the last step's:
22.606 -0.48 1.151 +26.85
22.606 -0.33 1.109 +26.82
22.157 +0.82 0.992 +24.18
22.152 +0.72 0.568 +17.31
22.234 +0.43 0.590 +13.43
22.234 +0.08 0.562 +13.39
22.681 +0.02 0.567 +14.30
22.085 +1.05 0.431 +10.94
22.206 +0.74 0.287 +8.01
22.280 +0.30 0.114 +5.62
22.277 +0.19 0.093 +4.38
22.245 -0.72 0.084 +3.72
22.108 +0.88 0.170 +3.98
22.139 +0.56 0.136 +3.31
22.152 +0.89 0.216 +2.64
22.172 +1.48 0.273 +1.96
22.198 +0.31 0.307 +1.39
22.192 -0.19 0.292 +0.85
22.178 +0.22 0.199 +0.29
22.141 -1.19 0.193 0.00
The relaxation didn't finish. Its last structure:
P1; a 3.997, b 3.999, c 73.564, α 88.5, β 88.6, γ 60.1
Mg 0.830 0.826 0.498
Mg 0.324 0.330 0.000
Ga 0.534 0.502 0.464
Ga 0.660 0.660 0.020
Ga 0.002 0.004 0.969
Ga 0.973 0.964 0.197
Ge 0.033 0.021 0.836
Ge 0.067 0.042 0.747
Ge 0.770 0.741 0.669
Ge 0.128 0.100 0.614
Ge 0.492 0.479 0.523
Ge 0.535 0.544 0.431
Ge 0.194 0.163 0.476
Ge 0.814 0.798 0.570
Ge 0.458 0.429 0.625
Ge 0.821 0.806 0.536
Ge 0.144 0.127 0.581
Ge 0.892 0.896 0.387
Ge 0.872 0.882 0.420
Ge 0.696 0.684 0.847
Ge 0.083 0.053 0.714
Ge 0.229 0.234 0.376
Ge 0.396 0.372 0.758
Ge 0.383 0.364 0.792
Ge 0.046 0.027 0.803
Ge 0.441 0.412 0.658
Ge 0.754 0.724 0.703
Ge 0.587 0.589 0.331
Ge 0.952 0.951 0.254
Ge 0.980 0.976 0.164
Ge 0.327 0.311 0.108
Ge 0.010 0.002 0.936
Ge 0.667 0.667 0.981
Ge 0.999 0.986 0.063
Ge 0.658 0.642 0.119
Ge 0.992 0.991 0.030
Ge 0.330 0.317 0.074
Ge 0.352 0.344 0.891
Ge 0.346 0.338 0.925
Ge 0.249 0.252 0.343
Ge 0.303 0.295 0.209
Ge 0.689 0.680 0.880
Ge 0.289 0.288 0.242
Ge 0.943 0.938 0.287
Ge 0.605 0.601 0.298
Ge 0.648 0.645 0.152
Mg has 7 or 8 neighbours at 2.65–3.21 Å (uncounted ones from 3.21); Ga has 4 or 7 neighbours at 2.42–2.80 Å; Ge has 4 to 7 neighbours at 2.42–2.98 Å.

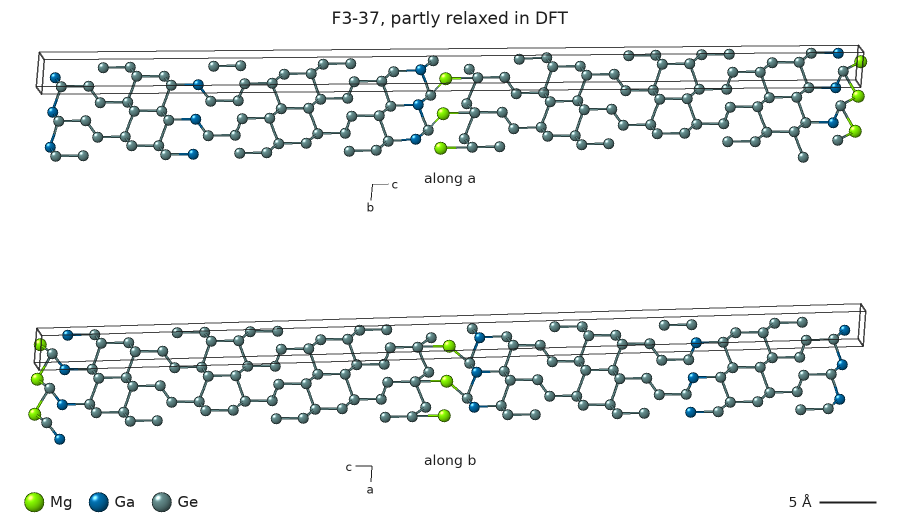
F3-37, partly relaxed in DFT, seen along a (above) and along b (below), with its conventional cell outlined.

Volume 22.14 Å³/atom. Energy +24.6 meV/atom above DFT's lowest, where the learned potential had +20.6 above its own lowest of these.
On the final k-mesh, 6×6×1, the largest force is 0.195 eV/Å.
It is a metal, with 0.111 states per eV and atom at the Fermi level, whose weight in the atoms' spheres is 77% Ge p, 8% Ga p, 5% Ge d and 4% Ge s.
The relaxation and the bands in r²SCAN+rVV10 took 5647 s on 60 CPU cores (AMD EPYC), not counting earlier runs of it.
The density of states per eV and atom, smeared by 0.1 eV, against the energy in eV from the Fermi level. An orbital's share counts only what lies in the atoms' spheres. Energies with no states are left out. Columns: total, Ge s, Ge p.
-8.0: 0.24 0.12 0.03
-7.8: 0.39 0.17 0.06
-7.6: 0.32 0.14 0.05
-7.4: 0.34 0.14 0.06
-7.2: 0.28 0.11 0.04
-7.0: 0.31 0.13 0.05
-6.8: 0.25 0.10 0.04
-6.6: 0.15 0.06 0.03
-6.4: 0.17 0.06 0.03
-6.2: 0.15 0.05 0.03
-6.0: 0.18 0.06 0.03
-5.8: 0.15 0.05 0.03
-5.6: 0.14 0.05 0.03
-5.4: 0.11 0.04 0.02
-5.2: 0.17 0.05 0.03
-5.0: 0.13 0.04 0.03
-4.8: 0.10 0.03 0.03
-4.6: 0.21 0.02 0.07
-4.4: 0.36 0.03 0.13
-4.2: 0.36 0.02 0.13
-4.0: 0.49 0.02 0.19
-3.8: 0.47 0.02 0.19
-3.6: 0.54 0.03 0.22
-3.4: 0.51 0.03 0.21
-3.2: 0.56 0.03 0.23
-3.0: 0.62 0.03 0.26
-2.8: 0.63 0.03 0.28
-2.6: 0.67 0.02 0.31
-2.4: 0.56 0.02 0.25
-2.2: 0.57 0.01 0.27
-2.0: 0.57 0.01 0.27
-1.8: 0.52 0.01 0.25
-1.6: 0.44 0.01 0.21
-1.4: 0.41 0.01 0.20
-1.2: 0.41 0.00 0.20
-1.0: 0.34 0.01 0.16
-0.8: 0.27 0.00 0.13
-0.6: 0.24 0.01 0.12
-0.4: 0.18 0.00 0.09
-0.2: 0.13 0.00 0.06
0.0: 0.12 0.00 0.05
0.2: 0.07 0.01 0.03
0.4: 0.08 0.01 0.02
0.6: 0.07 0.02 0.01
0.8: 0.14 0.03 0.03
1.0: 0.20 0.04 0.04
1.2: 0.29 0.05 0.05
1.4: 0.34 0.06 0.06
1.6: 0.38 0.07 0.07
1.8: 0.49 0.09 0.10
2.0: 0.56 0.11 0.12
2.2: 0.51 0.09 0.12
2.4: 0.47 0.08 0.11
2.6: 0.40 0.06 0.09
2.8: 0.48 0.07 0.11
3.0: 0.52 0.07 0.13
3.2: 0.62 0.08 0.17
3.4: 0.68 0.09 0.19
3.6: 0.63 0.07 0.18

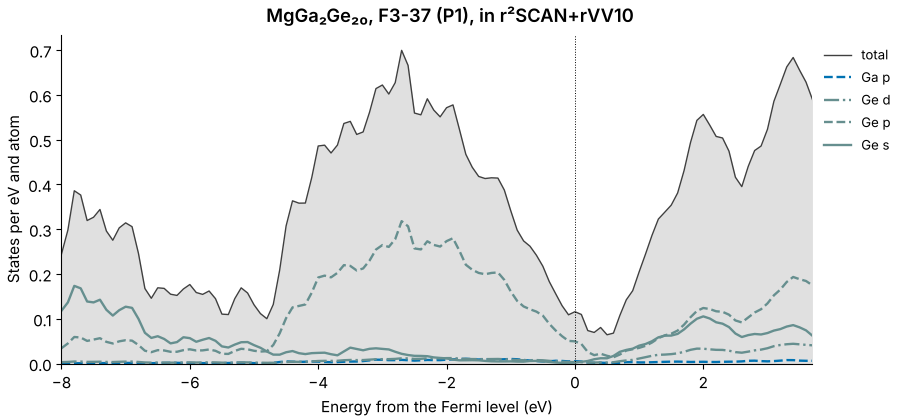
Density of states of F3-37, smeared by 0.1 eV. It is a metal. No bands along a path were calculated for this cell of 46 atoms.

F3-5, an ordering of polymorph F3, has 46 atoms in the cell that was calculated.
Its relaxation, from the learned potential's structure, with the volume in Å³/atom, the pressure in GPa, the largest force in eV/Å and the energy in meV/atom above the last step's:
22.356 -0.31 0.130 -1.52
21.912 +1.31 0.143 -0.07
22.323 -0.09 0.065 -1.41
22.293 +0.12 0.406 +0.88
22.356 -0.01 0.113 -1.58
21.912 +1.25 0.146 -0.07
22.518 -0.61 0.112 -0.65
22.271 +0.11 0.120 0.00
The relaxation didn't finish. Its last structure:
P1; a 4.029, b 4.029, c 73.149, α 90.0, β 90.0, γ 120.0
Mg 0.668 0.334 0.500
Mg 0.334 0.671 0.000
Ga 0.335 0.668 0.476
Ga 0.666 0.335 0.535
Ga 0.667 0.336 0.021
Ga 0.001 0.005 0.969
Ge 0.996 0.011 0.836
Ge 0.993 0.013 0.746
Ge 0.662 0.344 0.668
Ge 0.995 0.006 0.613
Ge 0.333 0.668 0.520
Ge 0.671 0.330 0.432
Ge 0.662 0.337 0.568
Ge 0.328 0.673 0.624
Ge 0.996 0.003 0.579
Ge 0.669 0.335 0.465
Ge 0.007 0.996 0.387
Ge 0.005 0.997 0.421
Ge 0.663 0.344 0.847
Ge 0.994 0.013 0.713
Ge 0.340 0.662 0.376
Ge 0.326 0.680 0.757
Ge 0.327 0.679 0.791
Ge 0.994 0.012 0.802
Ge 0.328 0.677 0.657
Ge 0.661 0.346 0.702
Ge 0.675 0.327 0.332
Ge 0.009 0.991 0.254
Ge 0.004 0.992 0.164
Ge 0.335 0.661 0.109
Ge 0.999 0.008 0.936
Ge 0.668 0.338 0.982
Ge 0.002 0.999 0.064
Ge 0.669 0.328 0.120
Ge 0.000 0.002 0.031
Ge 0.336 0.665 0.075
Ge 0.331 0.676 0.891
Ge 0.332 0.675 0.925
Ge 0.342 0.660 0.343
Ge 0.340 0.658 0.209
Ge 0.664 0.343 0.880
Ge 0.342 0.657 0.243
Ge 0.009 0.992 0.287
Ge 0.676 0.325 0.298
Ge 0.671 0.326 0.153
Ge 0.006 0.991 0.198
Mg has 8 neighbours at 2.55–3.22 Å (uncounted ones from 3.23); Ga has 4 to 7 neighbours at 2.43–2.92 Å; Ge has 4 to 7 neighbours at 2.43–2.83 Å.

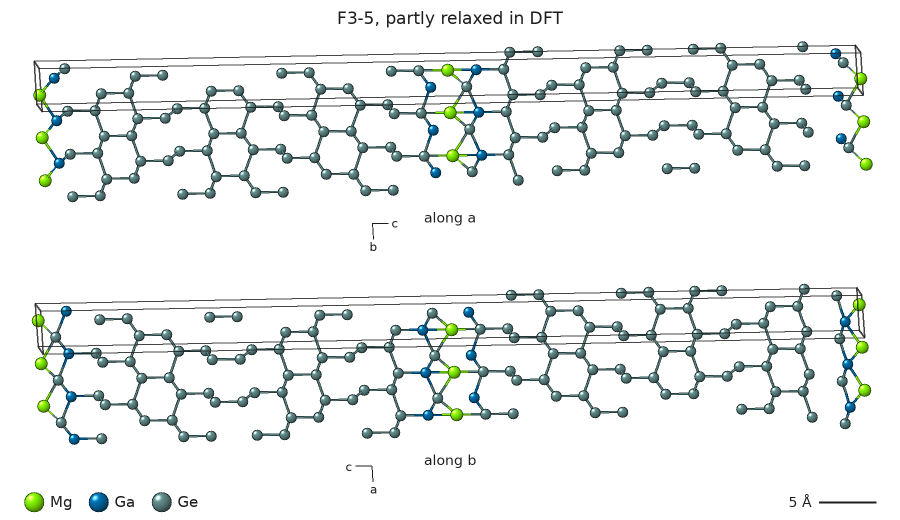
F3-5, partly relaxed in DFT, seen along a (above) and along b (below), with its conventional cell outlined.

Volume 22.36 Å³/atom. Energy +19.8 meV/atom above DFT's lowest, where the learned potential had +11.9 above its own lowest of these.
On the final k-mesh, 6×6×1, the largest force is 0.122 eV/Å.
It is a metal, with 0.071 states per eV and atom at the Fermi level, whose weight in the atoms' spheres is 44% Ge p, 32% Ge s, 6% Ge d, 6% Ga s and 6% Ga p.
The relaxation and the bands in r²SCAN+rVV10 took 25144 s on 30 CPU cores (AMD EPYC), not counting earlier runs of it.
The density of states per eV and atom, smeared by 0.1 eV, against the energy in eV from the Fermi level. An orbital's share counts only what lies in the atoms' spheres. Energies with no states are left out. Columns: total, Ge s, Ge p.
-8.0: 0.38 0.17 0.06
-7.8: 0.33 0.14 0.06
-7.6: 0.30 0.12 0.05
-7.4: 0.28 0.11 0.05
-7.2: 0.28 0.11 0.05
-7.0: 0.25 0.09 0.04
-6.8: 0.21 0.07 0.04
-6.6: 0.16 0.05 0.03
-6.4: 0.17 0.05 0.03
-6.2: 0.19 0.06 0.03
-6.0: 0.14 0.05 0.03
-5.8: 0.10 0.04 0.02
-5.6: 0.13 0.05 0.03
-5.4: 0.12 0.04 0.02
-5.2: 0.11 0.03 0.02
-5.0: 0.12 0.03 0.03
-4.8: 0.21 0.03 0.07
-4.6: 0.32 0.02 0.12
-4.4: 0.44 0.03 0.16
-4.2: 0.53 0.02 0.21
-4.0: 0.49 0.01 0.21
-3.8: 0.56 0.03 0.23
-3.6: 0.50 0.03 0.21
-3.4: 0.55 0.03 0.23
-3.2: 0.68 0.03 0.29
-3.0: 0.65 0.03 0.29
-2.8: 0.67 0.02 0.30
-2.6: 0.62 0.02 0.28
-2.4: 0.57 0.01 0.27
-2.2: 0.56 0.01 0.27
-2.0: 0.58 0.01 0.28
-1.8: 0.46 0.01 0.22
-1.6: 0.42 0.00 0.21
-1.4: 0.31 0.00 0.15
-1.2: 0.25 0.00 0.13
-1.0: 0.20 0.00 0.10
-0.8: 0.18 0.00 0.09
-0.6: 0.13 0.00 0.07
-0.4: 0.06 0.00 0.03
-0.2: 0.07 0.00 0.03
0.0: 0.06 0.01 0.01
0.2: 0.10 0.02 0.02
0.4: 0.08 0.02 0.01
0.6: 0.16 0.04 0.03
0.8: 0.37 0.06 0.06
1.0: 0.35 0.06 0.06
1.2: 0.33 0.06 0.06
1.4: 0.45 0.08 0.09
1.6: 0.55 0.10 0.12
1.8: 0.61 0.11 0.13
2.0: 0.49 0.09 0.11
2.2: 0.46 0.07 0.11
2.4: 0.42 0.06 0.10
2.6: 0.48 0.06 0.12
2.8: 0.68 0.09 0.18
3.0: 0.69 0.09 0.19
3.2: 0.65 0.07 0.19
3.4: 0.57 0.05 0.17

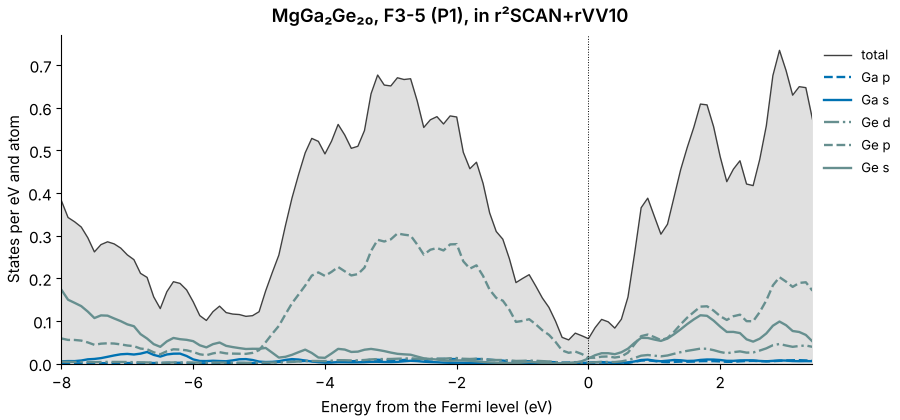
Density of states of F3-5, smeared by 0.1 eV. It is a metal. No bands along a path were calculated for this cell of 46 atoms.

F3-8, an ordering of polymorph F3, has 46 atoms in the cell that was calculated.
Its relaxation, from the learned potential's structure, with the volume in Å³/atom, the pressure in GPa, the largest force in eV/Å and the energy in meV/atom above the last step's:
22.343 -0.28 0.150 -1.71
21.899 +1.40 0.267 -0.64
21.942 +1.03 0.307 -0.36
22.343 -0.29 0.160 -1.70
21.899 +1.25 0.183 -0.65
22.263 +0.06 0.231 -1.87
22.248 +0.08 0.209 -1.24
22.263 -0.07 0.127 -1.77
21.821 +1.61 0.111 0.00
The relaxation didn't finish. Its last structure:
P1; a 4.002, b 4.003, c 73.842, α 91.5, β 90.0, γ 120.0
Mg 0.162 0.338 0.501
Mg 0.661 0.332 0.001
Ga 0.175 0.361 0.538
Ga 0.332 0.674 0.019
Ga 0.001 0.013 0.030
Ga 0.986 0.982 0.969
Ge 0.940 0.902 0.835
Ge 0.912 0.848 0.747
Ge 0.218 0.464 0.670
Ge 0.866 0.759 0.615
Ge 0.503 0.019 0.524
Ge 0.469 0.937 0.430
Ge 0.817 0.641 0.476
Ge 0.184 0.393 0.571
Ge 0.536 0.099 0.626
Ge 0.854 0.734 0.582
Ge 0.480 0.966 0.463
Ge 0.120 0.238 0.386
Ge 0.132 0.262 0.419
Ge 0.277 0.575 0.846
Ge 0.900 0.826 0.714
Ge 0.783 0.564 0.375
Ge 0.583 0.188 0.758
Ge 0.593 0.209 0.791
Ge 0.930 0.882 0.802
Ge 0.548 0.123 0.659
Ge 0.230 0.485 0.703
Ge 0.434 0.866 0.331
Ge 0.074 0.148 0.253
Ge 0.045 0.091 0.164
Ge 0.694 0.390 0.108
Ge 0.972 0.961 0.935
Ge 0.323 0.656 0.981
Ge 0.014 0.031 0.063
Ge 0.364 0.731 0.120
Ge 0.684 0.372 0.075
Ge 0.625 0.269 0.891
Ge 0.635 0.287 0.924
Ge 0.771 0.540 0.342
Ge 0.726 0.452 0.209
Ge 0.288 0.595 0.880
Ge 0.737 0.474 0.242
Ge 0.086 0.170 0.287
Ge 0.423 0.844 0.298
Ge 0.375 0.751 0.153
Ge 0.055 0.112 0.198
Mg has 7 or 9 neighbours at 2.68–3.19 Å; Ga has 4 to 7 neighbours at 2.44–3.17 Å (uncounted ones from 3.19); Ge has 4 to 7 neighbours at 2.44–2.99 Å.

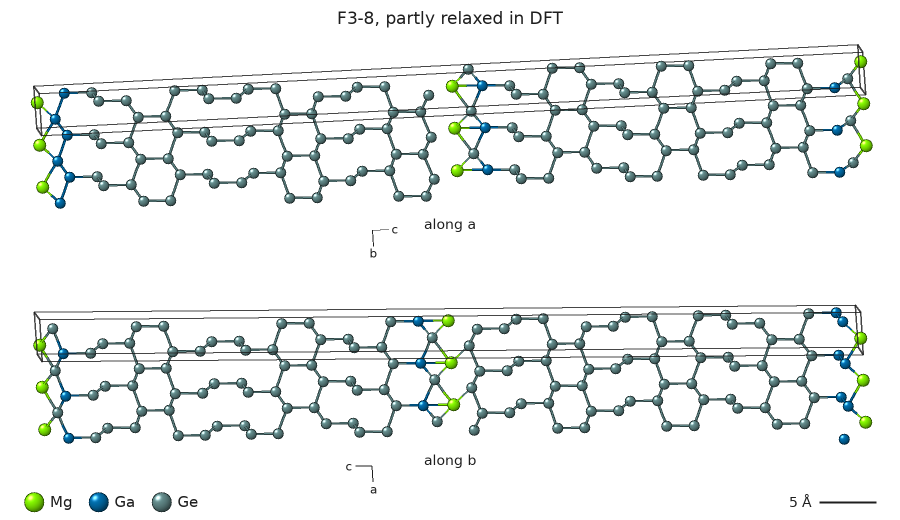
F3-8, partly relaxed in DFT, seen along a (above) and along b (below), with its conventional cell outlined.

Volume 22.26 Å³/atom. Energy +20.8 meV/atom above DFT's lowest, where the learned potential had +14.4 above its own lowest of these.
On the final k-mesh, 6×6×1, the largest force is 0.132 eV/Å.
It is a metal, with 0.113 states per eV and atom at the Fermi level, whose weight in the atoms' spheres is 70% Ge p, 12% Ga p, 8% Ge s and 5% Ge d.
The relaxation and the bands in r²SCAN+rVV10 took 6616 s on 30 CPU cores (AMD EPYC), not counting earlier runs of it.
The density of states per eV and atom, smeared by 0.1 eV, against the energy in eV from the Fermi level. An orbital's share counts only what lies in the atoms' spheres. Energies with no states are left out. Columns: total, Ge s, Ge p, Ge d.
-8.0: 0.32 0.16 0.04 0.00
-7.8: 0.34 0.15 0.05 0.00
-7.6: 0.35 0.15 0.06 0.00
-7.4: 0.26 0.11 0.04 0.00
-7.2: 0.31 0.13 0.05 0.00
-7.0: 0.26 0.11 0.04 0.00
-6.8: 0.28 0.11 0.05 0.00
-6.6: 0.14 0.05 0.02 0.00
-6.4: 0.17 0.05 0.03 0.00
-6.2: 0.15 0.05 0.02 0.00
-6.0: 0.18 0.06 0.03 0.00
-5.8: 0.16 0.06 0.03 0.00
-5.6: 0.12 0.05 0.02 0.00
-5.4: 0.11 0.04 0.02 0.00
-5.2: 0.13 0.04 0.02 0.00
-5.0: 0.15 0.04 0.03 0.00
-4.8: 0.13 0.03 0.04 0.00
-4.6: 0.22 0.03 0.07 0.00
-4.4: 0.30 0.02 0.12 0.00
-4.2: 0.36 0.02 0.14 0.00
-4.0: 0.53 0.03 0.21 0.01
-3.8: 0.50 0.02 0.20 0.01
-3.6: 0.53 0.03 0.21 0.01
-3.4: 0.54 0.03 0.22 0.01
-3.2: 0.55 0.03 0.23 0.01
-3.0: 0.64 0.03 0.28 0.01
-2.8: 0.64 0.03 0.29 0.01
-2.6: 0.63 0.02 0.29 0.01
-2.4: 0.61 0.02 0.28 0.01
-2.2: 0.54 0.01 0.25 0.01
-2.0: 0.60 0.01 0.28 0.01
-1.8: 0.55 0.01 0.27 0.01
-1.6: 0.42 0.01 0.20 0.01
-1.4: 0.43 0.00 0.21 0.01
-1.2: 0.42 0.00 0.19 0.01
-1.0: 0.29 0.00 0.14 0.01
-0.8: 0.26 0.00 0.12 0.01
-0.6: 0.24 0.00 0.11 0.01
-0.4: 0.17 0.00 0.07 0.01
-0.2: 0.10 0.00 0.04 0.00
0.0: 0.12 0.00 0.04 0.00
0.2: 0.10 0.01 0.04 0.00
0.4: 0.05 0.01 0.01 0.00
0.6: 0.05 0.01 0.01 0.00
0.8: 0.15 0.04 0.03 0.01
1.0: 0.24 0.05 0.04 0.01
1.2: 0.21 0.04 0.04 0.01
1.4: 0.29 0.06 0.06 0.02
1.6: 0.48 0.09 0.10 0.03
1.8: 0.49 0.09 0.10 0.03
2.0: 0.60 0.11 0.13 0.04
2.2: 0.55 0.10 0.13 0.03
2.4: 0.46 0.08 0.11 0.03
2.6: 0.40 0.06 0.09 0.02
2.8: 0.49 0.06 0.12 0.03
3.0: 0.55 0.07 0.14 0.04
3.2: 0.61 0.08 0.17 0.04
3.4: 0.61 0.07 0.18 0.04
3.6: 0.68 0.07 0.20 0.04

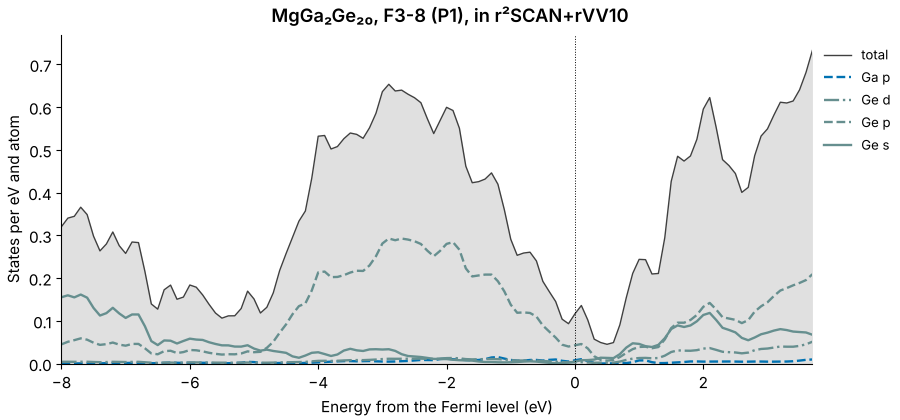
Density of states of F3-8, smeared by 0.1 eV. It is a metal. No bands along a path were calculated for this cell of 46 atoms.
